# Growing a film: the amorphous limit and substrates: LiAgH2O2, polymorph S2

The nominal charges in LiAgH2O2 are Li +1, Ag +1, H +1 and O -2.

Five copies of S1, of 96 atoms each, were melted in the learned potential at 1600 K, which is superheated and no melting point, and held there for 8 ps. Each liquid was relaxed as it stood, and also cooled from 1200 to 320 K at 27.5 K/ps and then relaxed.

To melt it, the crystal was expanded and heated in steps. The slowest element's mean square displacement in each step, as the median of the five, and then in each held liquid over its second half:
```
1200 K  3.04 Å²
1600 K  11.50 Å²
in the liquids: 22.7 15.4 18.9 15.0 22.7 Å²
```

Energies in meV/atom at 0 K. Strongest Bragg peak (S1 has 0.75; above 0.5 not counted as a glass). Share of the nominal anions bonded to another one.
```
melt  quench   E - E(S1)  V/V(S1)  Bragg peak  paired anions
   1  at once      +94.6     1.06        0.10           0.00
   2  at once      +77.6     1.06        0.07           0.00
   3  at once      +98.5     1.13        0.09           0.00
   4  at once      +98.0     1.14        0.09           0.00
   5  at once      +93.8     1.07        0.07           0.00
   1  cooled       +76.8     1.09        0.09           0.00
   2  cooled       +78.6     1.14        0.08           0.00
   3  cooled       +78.4     1.06        0.07           0.00
   4  cooled       +67.8     1.12        0.11           0.00
   5  cooled       +76.1     1.10        0.06           0.00
at once: 5 glasses, lowest +77.6, mean +92.5, standard deviation 8.6
cooled: 5 glasses, lowest +67.8, mean +75.5, standard deviation 4.5
```

The samples are small and were cooled in picoseconds, so a real amorphous film would lie lower, and the limit is an upper bound. The standard deviation is between melts, and leaves out the error of the potential. Only lattices were compared, with nothing calculated of the interface or of reactions at it. Matches in large cells often arise by chance.

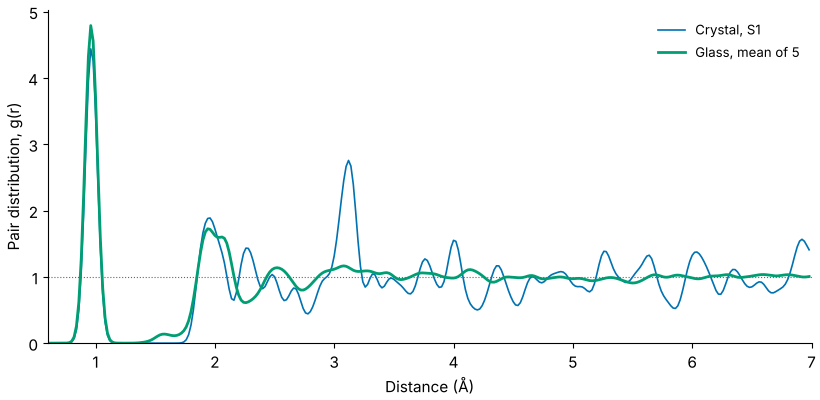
The pair distribution of all atoms in S1 and in the cooled glasses, broadened by 0.05 Å.

Each close polymorph's matches follow. Planes are indexed in the conventional cell on the first line, and a positive strain stretches the film.

```
S2: P2_1/c, a b c 7.105 5.868 5.561, angles 90.0 107.3 90.0, from DFT
substrate  face        film plane  cells, film:substrate  area (Å²)  film's strains (%)
MgAl2O4    (0 0 1)     (1 0 0)                       1:1       32.5  +2.54 -2.82
SrTiO3     (1 1 0)     (1 0 0)                       2:3       64.4  -0.38 -0.90
KTaO3      (1 1 0)     (1 0 0)                       2:3       67.3  +1.79 +1.26
GaAs       (1 1 0)     (1 0 0)                       2:3       67.7  +2.11 +1.59
Ge         (1 1 0)     (1 0 0)                       2:3       67.8  +2.20 +1.67
GaP        (1 1 0)     (1 0 0)                       2:3       62.8  -1.69 -2.20
substrates that match: 12 of 29, the first 6 shown
```

```
S10: P-1, a b c 5.569 5.882 6.951, angles 102.5 95.4 90.0, from DFT
substrate  face        film plane  cells, film:substrate  area (Å²)  film's strains (%)
SrTiO3     (1 1 0)     (0 0 1)                       2:3       64.4  -0.61 -1.04
KTaO3      (1 1 0)     (0 0 1)                       2:3       67.3  +1.55 +1.12
GaAs       (1 1 0)     (0 0 1)                       2:3       67.7  +1.88 +1.44
Ge         (1 1 0)     (0 0 1)                       2:3       67.8  +1.96 +1.53
GaP        (1 1 0)     (0 0 1)                       2:3       62.8  -1.91 -2.33
Si         (1 1 0)     (0 0 1)                       2:3       62.6  -2.00 -2.42
substrates that match: 13 of 29, the first 6 shown
```

```
S1: P-1, a b c 3.124 5.524 6.944, angles 96.6 100.8 97.7, from DFT, at this ordering's positions with shared sites taken as one
substrate  face        film plane  cells, film:substrate  area (Å²)  film's strains (%)
AlN        (0 0 0 1)   (0 1 1)                       2:7       58.3  +1.33 -1.34
SiC        (0 0 0 1)   (0 1 1)                       2:7       57.3  +0.43 -2.22
BaF2       (0 0 1)     (0 1 -2)                      2:4       76.0  +2.89 -1.78
substrates that match: 3 of 29
```

```
S3: P2_1/c, a b c 7.075 6.039 5.541, angles 90.0 104.9 90.0, from DFT
substrate  face        film plane  cells, film:substrate  area (Å²)  film's strains (%)
KTaO3      (1 1 0)     (1 0 0)                       2:3       67.3  +1.62 -1.10
GaAs       (1 1 0)     (1 0 0)                       2:3       67.7  +1.95 -0.78
Ge         (1 1 0)     (1 0 0)                       2:3       67.8  +2.03 -0.70
Al2O3      (0 1 -1 2)  (0 1 0)                       2:3       72.9  -1.14 -2.66
MgO        (1 1 1)     (1 0 -1)                     2:12       91.1  -1.18 -1.96
LiF        (0 0 1)     (1 0 -1)                     2:12       94.9  +2.20 -1.22
substrates that match: 9 of 29, the first 6 shown
```

```
S19: P2_1/c, a b c 6.945 6.744 5.002, angles 90.0 103.5 90.0, from DFT
substrate  face        film plane  cells, film:substrate  area (Å²)  film's strains (%)
CaF2       (1 1 1)     (1 0 -1)                      1:4       50.7  +1.39 -1.70
Si         (1 1 1)     (1 0 -1)                      1:4       51.2  +1.79 -1.31
GaP        (1 1 1)     (1 0 -1)                      1:4       51.2  +1.88 -1.22
MgO        (1 1 0)     (1 1 0)                       1:4       49.6  +2.55 +1.27
KTaO3      (1 1 0)     (1 0 0)                       2:3       67.3  +2.27 -2.51
GaAs       (1 1 0)     (1 0 0)                       2:3       67.7  +2.60 -2.19
substrates that match: 14 of 29, the first 6 shown
```

```
S24: P-1, a b c 4.996 6.756 6.985, angles 103.5 97.4 90.1, from DFT
substrate  face        film plane  cells, film:substrate  area (Å²)  film's strains (%)
Cu         (1 1 1)     (0 1 1)                      1:10       54.9  +2.83 -0.62
KTaO3      (1 1 0)     (0 0 1)                       2:3       67.3  +2.08 -2.39
GaAs       (1 1 0)     (0 0 1)                       2:3       67.7  +2.41 -2.08
Ge         (1 1 0)     (0 0 1)                       2:3       67.8  +2.50 -1.99
GaP        (1 1 1)     (1 0 0)                       2:7       89.7  -0.64 -1.68
Si         (1 1 1)     (1 0 0)                       2:7       89.5  -0.72 -1.76
substrates that match: 13 of 29, the first 6 shown
```

```
F1-7: P-1, a b c 3.124 5.478 20.154, angles 88.8 88.2 83.3, from DFT
substrate  face        film plane  cells, film:substrate  area (Å²)  film's strains (%)
SiC        (0 0 0 1)   (0 1 1)                       1:8       65.5  +2.51 -1.60
substrates that match: 1 of 29
```

```
F2: P1, a b c 3.125 11.189 13.645, angles 97.5 90.8 93.6, from DFT, at this ordering's positions with shared sites taken as one
substrate  face        film plane  cells, film:substrate  area (Å²)  film's strains (%)
AlN        (0 0 0 1)   (0 1 1)                       1:7       58.3  +2.67 -2.95
LiF        (0 0 1)     (0 0 1)                       2:9       71.2  +1.53 +0.45
SiC        (0 0 0 1)   (0 1 -2)                      1:9       73.6  -1.63 -2.61
KCl        (0 0 1)     (0 1 1)                       2:6      116.5  +1.15 -1.64
BaF2       (0 0 1)     (0 1 1)                       2:6      114.1  +0.10 -2.66
substrates that match: 5 of 29
```

```
S420: P-1, a b c 3.151 5.349 13.523, angles 89.9 87.2 90.0, from DFT
substrate  face        film plane  cells, film:substrate  area (Å²)  film's strains (%)
AlN        (0 0 0 1)   (0 0 1)                       1:2       16.7  +0.43 -1.59
SiC        (0 0 0 1)   (0 0 1)                       1:2       16.4  -0.46 -2.46
LiF        (0 0 1)     (0 1 0)                      2:11       87.0  +2.43 -0.23
BaF2       (1 1 0)     (0 1 2)                       2:4      107.5  +2.08 -2.96
substrates that match: 4 of 29
```

Those substrates' conventional cells, in Å, as relaxed in r²SCAN+rVV10:
```
MgAl2O4  Fd-3m     8.064 8.064 8.064
SrTiO3   Pm-3m     3.897 3.897 3.897
KTaO3    Pm-3m     3.982 3.982 3.982
GaAs     F-43m     5.649 5.649 5.649
Ge       Fd-3m     5.654 5.654 5.654
GaP      F-43m     5.439 5.439 5.439
Si       Fd-3m     5.434 5.434 5.434
AlN      P6_3mc    3.101 3.101 4.969
SiC      P6_3mc    3.074 3.074 10.063
BaF2     Fm-3m     6.166 6.166 6.166
Al2O3    R-3c      4.750 4.750 12.962
MgO      Fm-3m     4.187 4.187 4.187
LiF      Fm-3m     3.977 3.977 3.977
CaF2     Fm-3m     5.413 5.413 5.413
Cu       Fm-3m     3.561 3.561 3.561
KCl      Fm-3m     6.230 6.230 6.230
```
